# The vibrations of MnSnOF6

The nominal charges in MnSnOF6 are Mn +4, Sn +4, O -2 and F -1. These are the harmonic vibrations of its low states, in a learned interatomic potential.

## S1, at 0.0 meV/atom

Harmonic phonons, in a supercell of 72 atoms: the mean frequency is 8.56 THz and the highest 48.29 THz.
This small supercell only interpolates most wave vectors, so imaginary modes in it are weak evidence of instability. They came out at q = (0, 0.5, 0), 1.01i THz (its cell is too large to follow); q = (0, 0, 0.5), 0.77i THz (its cell is too large to follow); q = (0.5, 0, 0.5), 0.76i THz (its cell is too large to follow); q = (0, 0.5, 0.5), 0.73i THz (its cell is too large to follow).
On the mesh, 0.3% of the modes came out below 0.3i THz. Imaginary modes count as real in what follows.
The zero-point energy is 53.2 meV/atom. The vibrational free energy is 7.9 meV/atom at 300 K and -257.8 at 900 K, with entropies of 3.39 and 6.42 k per atom.

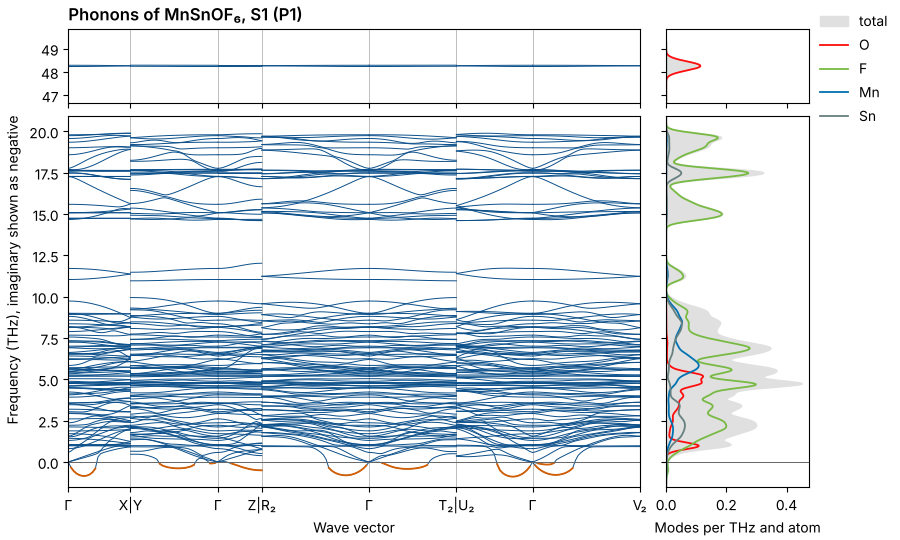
The phonon dispersion of S1, the lowest state, and its density of states by element, from finite displacements in a supercell of 576 atoms in the learned potential, with no splitting of longitudinal and transverse optical modes at Γ (the frequency axis is broken). Branches fall to 0.89i THz, and 0.2% of all modes lie below 0.3i THz, so it is dynamically unstable. The top tenth of the frequency range, which ends near 48.3 THz, is 100% O by kinetic energy.

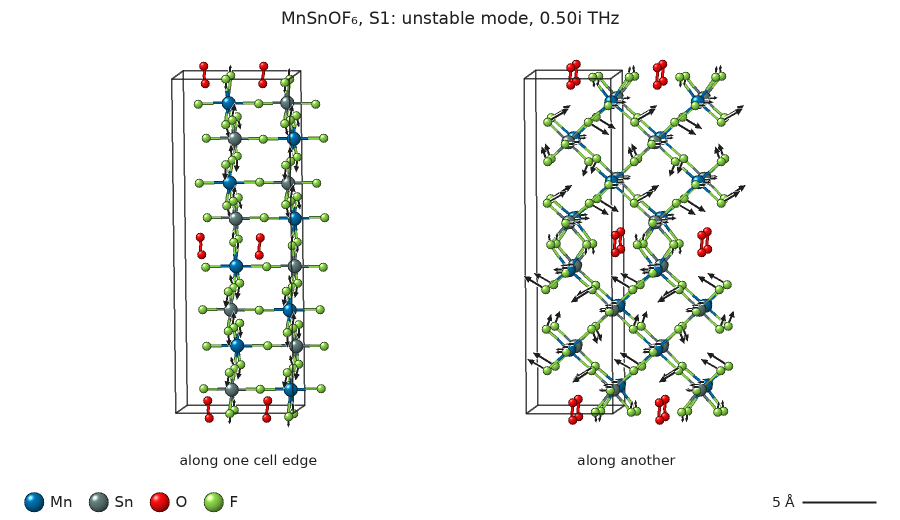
The softest mode of S1 among the wave vectors that the supercell holds, 0.50i THz at q = (0, 0, 0.5) in the primitive cell's axes, which is 68% F, 20% Sn and 12% Mn by kinetic energy. Moved along it and relaxed, the structure fell by 0.3 meV/atom. The arrows give the atoms' displacements, much enlarged and seen along two edges of the cell. Those under 15% of the largest are left out.

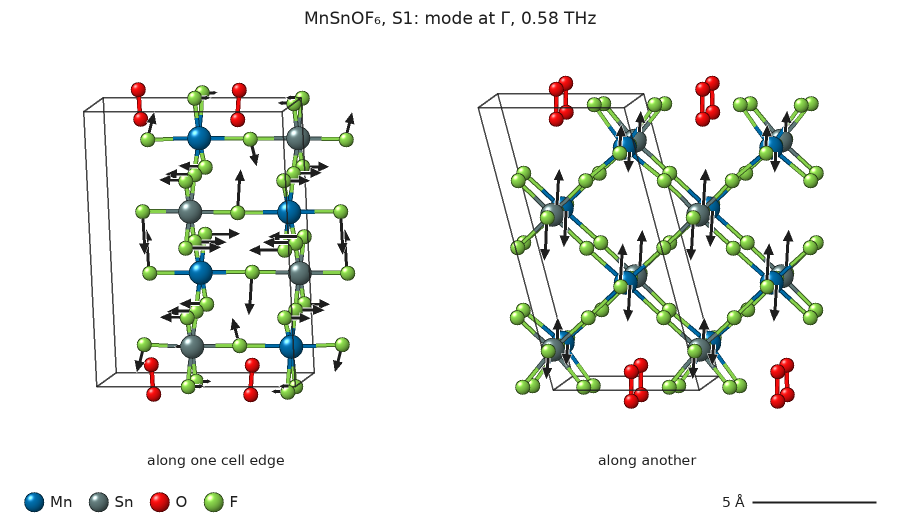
The lowest optical mode at Γ, in S1: 0.58 THz (19 cm⁻¹). By kinetic energy it is 96% F. The arrows give the atoms' displacements, much enlarged and seen along two edges of the cell. Those under 15% of the largest are left out.

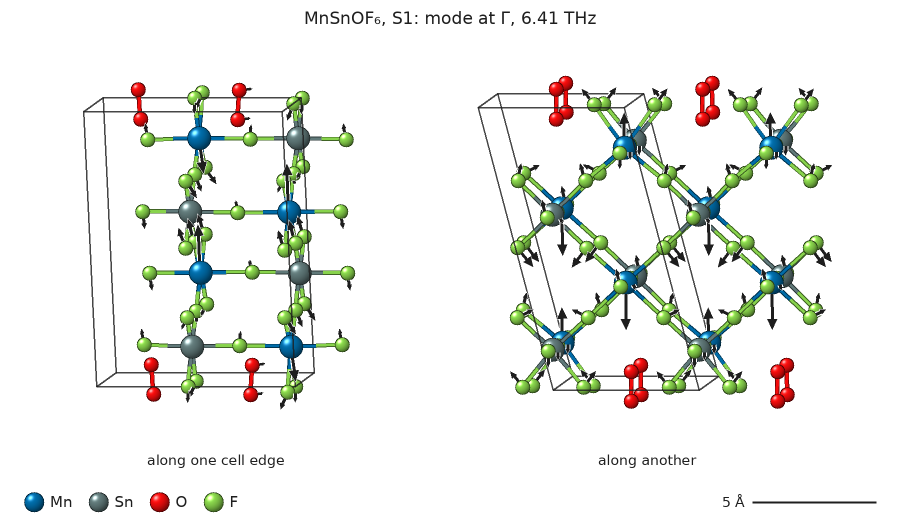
The mode at Γ in which Mn carries most of the motion, in S1: 6.41 THz (214 cm⁻¹). By kinetic energy it is 71% Mn and 26% F. The arrows give the atoms' displacements, much enlarged and seen along two edges of the cell. Those under 15% of the largest are left out.

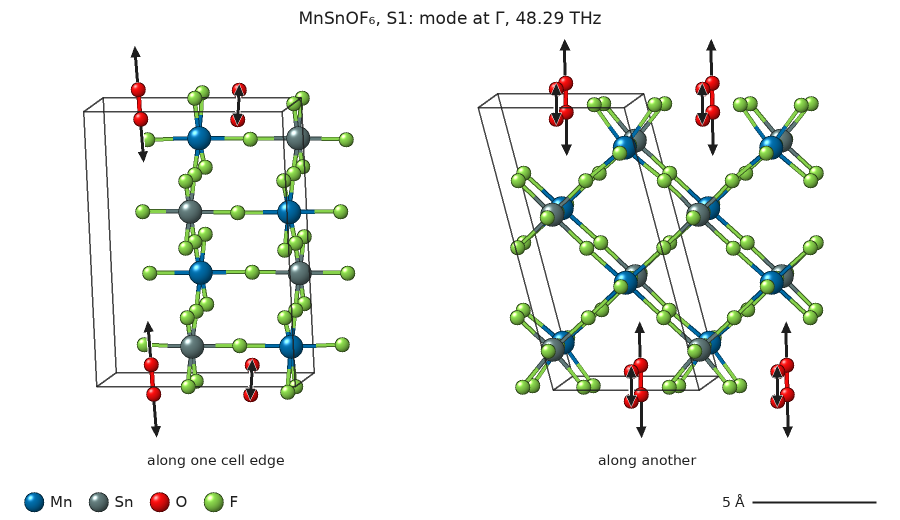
The highest mode at Γ, in S1: 48.29 THz (1611 cm⁻¹). By kinetic energy it is 100% O. The arrows give the atoms' displacements, much enlarged and seen along two edges of the cell. Those under 15% of the largest are left out.

## S2, at +3.8 meV/atom

Harmonic phonons, in a supercell of 54 atoms: the mean frequency is 8.68 THz and the highest 48.06 THz.
At Γ, in THz: 0.00 0.00 0.00 0.62 1.58 1.93 2.11 2.48 2.57 2.86 3.15 3.66 3.72 3.93 4.06 4.37 4.64 4.70 4.84 4.96 5.24 5.36 5.48 5.60 5.79 5.86 6.40 6.44 6.62 7.02 7.25 7.48 7.56 7.82 7.99 8.06 8.22 8.57 8.67 8.98 9.00 14.17 14.19 15.11 15.15 16.80 16.81 17.45 17.51 17.57 19.40 19.56 19.70 48.03
This small supercell only interpolates most wave vectors, so imaginary modes in it are weak evidence of instability. They came out at q = (0.5, 0, 0), 0.67i THz; q = (0.5, 0.5, 0), 0.59i THz; q = (0.333, 0.333, 0), 0.57i THz; q = (0, 0.5, 0), 0.55i THz.
The zero-point energy is 53.8 meV/atom. The vibrational free energy is 12.4 meV/atom at 300 K and -243.9 at 900 K, with entropies of 3.21 and 6.24 k per atom.

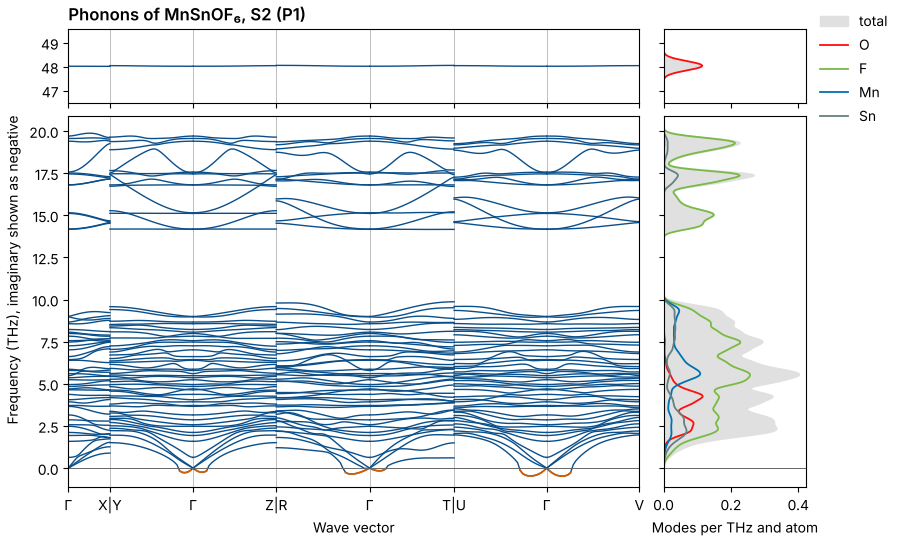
The phonon dispersion of S2, at +3.8 meV/atom, and its density of states by element, from finite displacements in a supercell of 576 atoms in the learned potential, with no splitting of longitudinal and transverse optical modes at Γ (the frequency axis is broken). A branch dips to 0.48i THz, but only where it is interpolated: at the wave vectors that the supercell holds, none is imaginary. The search's smaller supercell had given 0.67i THz at q = (0.5, 0, 0), which this one doesn't bear out. The top tenth of the frequency range, which ends near 48.1 THz, is 100% O by kinetic energy, and the lowest 15% of the modes are 50% F, 22% Sn and 21% O.

## S3, at +4.0 meV/atom

Harmonic phonons, in a supercell of 54 atoms: the mean frequency is 8.67 THz and the highest 48.01 THz.
At Γ, in THz: 0.00 0.00 0.00 0.19 1.48 1.86 2.17 2.49 2.67 3.02 3.08 3.61 3.72 3.91 4.01 4.56 4.59 4.79 4.87 4.90 5.24 5.35 5.49 5.65 5.80 5.82 6.26 6.60 6.66 6.94 7.34 7.40 7.70 7.90 7.96 8.11 8.24 8.58 8.63 8.97 8.99 14.16 14.19 15.10 15.15 16.78 16.84 17.44 17.47 17.59 19.42 19.53 19.67 47.98
This small supercell only interpolates most wave vectors, so imaginary modes in it are weak evidence of instability. They came out at q = (0, 0.5, 0), 1.60i THz; q = (0.5, 0, 0), 1.31i THz; q = (0, 0.333, 0), 1.29i THz; q = (0.333, 0, 0), 1.09i THz.
On the mesh, 0.2% of the modes came out below 0.3i THz. Imaginary modes count as real in what follows.
The zero-point energy is 53.8 meV/atom. The vibrational free energy is 12.0 meV/atom at 300 K and -245.1 at 900 K, with entropies of 3.22 and 6.25 k per atom.

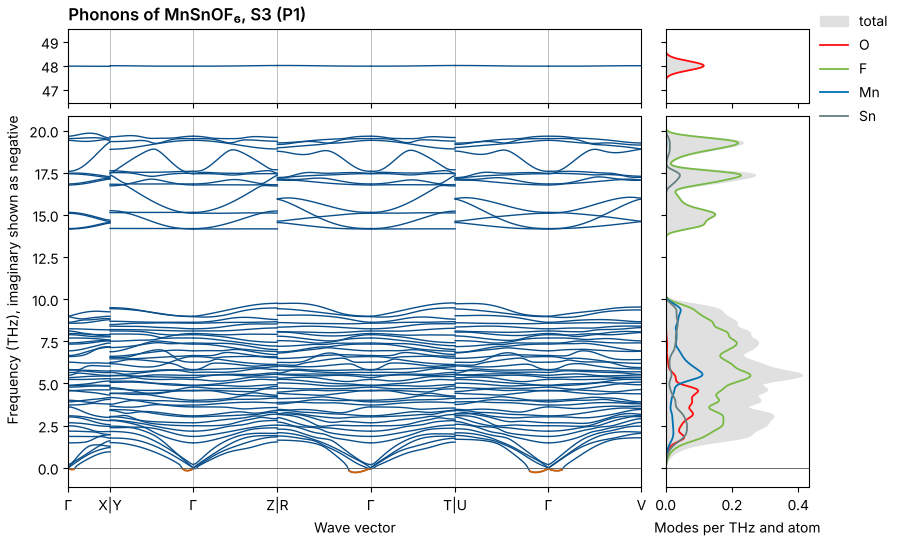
The phonon dispersion of S3, at +4.0 meV/atom, and its density of states by element, from finite displacements in a supercell of 576 atoms in the learned potential, with no splitting of longitudinal and transverse optical modes at Γ (the frequency axis is broken). A branch dips to 0.28i THz, but only where it is interpolated: at the wave vectors that the supercell holds, none is imaginary. The search's smaller supercell had given 1.60i THz at q = (0, 0.5, 0), which this one doesn't bear out. The top tenth of the frequency range, which ends near 48.0 THz, is 100% O by kinetic energy, and the lowest 15% of the modes are 52% F, 22% Sn and 18% O.
